# Thermoelectric transport: LiCrGaCuCl6, polymorph F1

The bands are VASP's, in r²SCAN, with a Hubbard U where the polymorph has one.

The nominal charges in LiCrGaCuCl6 are Li +1, Cr +3, Ga +1, Cu +1 and Cl -1.

## Thermoelectric transport in LiCrGaCuCl6 (F1)

The values are those of state F1-1, which stands for the polymorph. The bands, and any rates of scattering, are those of the calculation of the carriers.

### From the bands alone

The Seebeck coefficient S is the mean entropy that a carrier takes with it, over its charge. It depends on how the time between collisions changes with energy, and not on its size, so with few carriers, all of one kind, the bands nearly settle it. Rigid bands are filled to each doping. Two simple models show how much it hangs on the scattering: one time for all carriers, and a rate in proportion to the density of states, as sound waves give. σ/τ is the conductivity for each second of that one time. A mean S is tr(σS)/tr σ, in which each direction counts by its conductivity, so off-diagonal terms can put it outside the three entries shown. The second model's rate can turn the sign of S, which is that model's doing and no prediction. Where heat excites about as many carriers as the doping gives, electrons and holes cancel in S, which then hangs on the gap and on the ratio of their times.

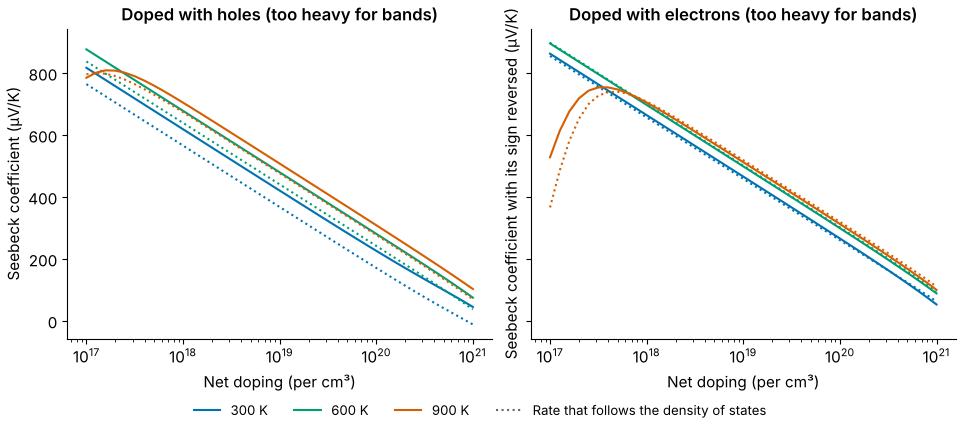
The Seebeck coefficient of LiCrGaCuCl6 (F1) from its bands alone, for grains side by side. Solid lines give every carrier the same time between collisions, and dotted ones a rate of scattering in proportion to the density of states. Where the carriers are too heavy for bands, the values are only formal.

With holes, which are too heavy for band transport, so that these are formal values, BoltzTraP2's sums give the following, with S in μV/K:

| T (K) | Net doping per cm³ | Fermi level into the band (eV) | S xx | S yy | S zz | Mean S | Mean S in the second model | σ/τ (S/(m s)) |
| --- | --- | --- | --- | --- | --- | --- | --- | --- |
| 300 | 10¹⁷ | −0.196 | +828 | +811 | +922 | +817 | +764 | 3.70×10¹⁴ |
| 300 | 3×10¹⁷ | −0.168 | +733 | +716 | +827 | +722 | +670 | 1.11×10¹⁵ |
| 300 | 10¹⁸ | −0.137 | +629 | +613 | +723 | +619 | +566 | 3.70×10¹⁵ |
| 300 | 3×10¹⁸ | −0.108 | +535 | +518 | +629 | +524 | +471 | 1.11×10¹⁶ |
| 300 | 10¹⁹ | −0.077 | +431 | +415 | +525 | +421 | +368 | 3.67×10¹⁶ |
| 300 | 3×10¹⁹ | −0.048 | +338 | +321 | +430 | +327 | +273 | 1.08×10¹⁷ |
| 300 | 10²⁰ | −0.014 | +237 | +220 | +326 | +226 | +171 | 3.41×10¹⁷ |
| 300 | 3×10²⁰ | +0.022 | +149 | +131 | +231 | +138 | +80 | 8.77×10¹⁷ |
| 300 | 10²¹ | +0.072 | +55 | +35 | +123 | +45 | −12 | 1.83×10¹⁸ |
| 600 | 10¹⁷ | −0.455 | +885 | +870 | +937 | +877 | +838 | 1.73×10¹⁴ |
| 600 | 3×10¹⁷ | −0.398 | +790 | +776 | +843 | +782 | +743 | 5.19×10¹⁴ |
| 600 | 10¹⁸ | −0.336 | +686 | +672 | +739 | +678 | +639 | 1.73×10¹⁵ |
| 600 | 3×10¹⁸ | −0.279 | +592 | +577 | +644 | +583 | +544 | 5.18×10¹⁵ |
| 600 | 10¹⁹ | −0.217 | +488 | +473 | +540 | +480 | +441 | 1.72×10¹⁶ |
| 600 | 3×10¹⁹ | −0.160 | +393 | +379 | +445 | +385 | +346 | 5.11×10¹⁶ |
| 600 | 10²⁰ | −0.096 | +289 | +274 | +340 | +281 | +242 | 1.64×10¹⁷ |
| 600 | 3×10²⁰ | −0.034 | +193 | +178 | +242 | +185 | +146 | 4.47×10¹⁷ |
| 600 | 10²¹ | +0.043 | +83 | +67 | +125 | +75 | +37 | 1.06×10¹⁸ |
| 900 | 10¹⁷ | −0.720 | +761 | +808 | +574 | +785 | +796 | 1.24×10¹⁴ |
| 900 | 3×10¹⁷ | −0.643 | +794 | +790 | +789 | +793 | +768 | 3.18×10¹⁴ |
| 900 | 10¹⁸ | −0.551 | +711 | +699 | +740 | +705 | +674 | 1.04×10¹⁵ |
| 900 | 3×10¹⁸ | −0.466 | +618 | +605 | +651 | +611 | +580 | 3.11×10¹⁵ |
| 900 | 10¹⁹ | −0.372 | +515 | +502 | +548 | +508 | +476 | 1.03×10¹⁶ |
| 900 | 3×10¹⁹ | −0.286 | +420 | +407 | +453 | +413 | +382 | 3.07×10¹⁶ |
| 900 | 10²⁰ | −0.192 | +316 | +302 | +348 | +309 | +277 | 9.98×10¹⁶ |
| 900 | 3×10²⁰ | −0.102 | +220 | +206 | +250 | +212 | +181 | 2.78×10¹⁷ |
| 900 | 10²¹ | +0.007 | +110 | +95 | +137 | +103 | +70 | 7.12×10¹⁷ |

With four different tenths of the k-points left out of the fit, the mean S at 300 K and 10¹⁹ holes per cm³ is +420.7, +420.6, +420.9 and +420.7.

With electrons, which are too heavy for band transport, so that these are formal values, BoltzTraP2's sums give the following, with S in μV/K:

| T (K) | Net doping per cm³ | Fermi level into the band (eV) | S xx | S yy | S zz | Mean S | Mean S in the second model | σ/τ (S/(m s)) |
| --- | --- | --- | --- | --- | --- | --- | --- | --- |
| 300 | 10¹⁷ | −0.224 | −871 | −856 | −815 | −863 | −855 | 1.42×10¹⁴ |
| 300 | 3×10¹⁷ | −0.195 | −777 | −761 | −720 | −768 | −761 | 4.26×10¹⁴ |
| 300 | 10¹⁸ | −0.164 | −673 | −657 | −617 | −664 | −657 | 1.42×10¹⁵ |
| 300 | 3×10¹⁸ | −0.136 | −578 | −562 | −522 | −570 | −562 | 4.26×10¹⁵ |
| 300 | 10¹⁹ | −0.105 | −475 | −459 | −418 | −466 | −459 | 1.41×10¹⁶ |
| 300 | 3×10¹⁹ | −0.076 | −380 | −363 | −323 | −371 | −364 | 4.20×10¹⁶ |
| 300 | 10²⁰ | −0.043 | −276 | −258 | −218 | −266 | −261 | 1.35×10¹⁷ |
| 300 | 3×10²⁰ | −0.011 | −181 | −158 | −119 | −168 | −167 | 3.68×10¹⁷ |
| 300 | 10²¹ | +0.035 | −80 | −30 | −4 | −53 | −63 | 8.46×10¹⁷ |
| 600 | 10¹⁷ | −0.486 | −917 | −877 | −860 | −896 | −898 | 7.67×10¹³ |
| 600 | 3×10¹⁷ | −0.429 | −822 | −783 | −766 | −801 | −803 | 2.30×10¹⁴ |
| 600 | 10¹⁸ | −0.367 | −718 | −679 | −662 | −697 | −700 | 7.67×10¹⁴ |
| 600 | 3×10¹⁸ | −0.310 | −624 | −584 | −567 | −603 | −605 | 2.30×10¹⁵ |
| 600 | 10¹⁹ | −0.247 | −520 | −480 | −463 | −499 | −501 | 7.65×10¹⁵ |
| 600 | 3×10¹⁹ | −0.190 | −425 | −385 | −368 | −404 | −406 | 2.28×10¹⁶ |
| 600 | 10²⁰ | −0.126 | −321 | −280 | −263 | −299 | −302 | 7.41×10¹⁶ |
| 600 | 3×10²⁰ | −0.065 | −226 | −180 | −165 | −202 | −205 | 2.07×10¹⁷ |
| 600 | 10²¹ | +0.014 | −119 | −59 | −49 | −89 | −94 | 5.33×10¹⁷ |
| 900 | 10¹⁷ | −0.746 | −387 | −63 | −750 | −528 | −366 | 7.27×10¹³ |
| 900 | 3×10¹⁷ | −0.669 | −705 | −579 | −767 | −752 | −722 | 1.64×10¹⁴ |
| 900 | 10¹⁸ | −0.577 | −718 | −670 | −681 | −705 | −708 | 5.25×10¹⁴ |
| 900 | 3×10¹⁸ | −0.491 | −635 | −596 | −588 | −616 | −622 | 1.57×10¹⁵ |
| 900 | 10¹⁹ | −0.398 | −533 | −495 | −484 | −512 | −519 | 5.21×10¹⁵ |
| 900 | 3×10¹⁹ | −0.312 | −438 | −400 | −389 | −417 | −424 | 1.55×10¹⁶ |
| 900 | 10²⁰ | −0.217 | −333 | −295 | −284 | −313 | −320 | 5.07×10¹⁶ |
| 900 | 3×10²⁰ | −0.127 | −237 | −196 | −186 | −215 | −223 | 1.44×10¹⁷ |
| 900 | 10²¹ | −0.014 | −124 | −78 | −70 | −100 | −111 | 3.85×10¹⁷ |

With four different tenths of the k-points left out of the fit, the mean S at 300 K and 10¹⁹ electrons per cm³ is −465.7, −465.8, −465.6 and −465.7.

### Limits

The error bar on a Seebeck coefficient from the bands alone is its largest change when a tenth of the k-points is left out of the fit. That covers the sampling alone, and not the functional or the model. U − J is 1.3 eV on Cr d, as fixed by matching half of HSE06's gap in this compound. The moments were started opposed, as in the lowest of the calculated orders, and the cell ended with 0.0 μB. That state is kept at every temperature. Any open shell's filling is the one in which the run settled, and wasn't compared with others. No power factor is given. Moments that heat has disordered would scatter the carriers and change their bands, which this calculation leaves out. The holes are so heavy that they may hop, and the Seebeck coefficient of a band then doesn't apply. The electrons are so heavy that they may hop, and the Seebeck coefficient of a band then doesn't apply. The bands are taken as rigid, and as they are at 0 K. Whether the crystal can be doped so far, or survives these temperatures, isn't decided here.
